# Growing a film: the amorphous limit and substrates: Zr2Si3Se9O, polymorph S1

The nominal charges in Zr2Si3Se9O are Zr +4, Si +4, Se -2 and O -2.

Five copies of S1, of 135 atoms each, were melted in the learned potential at 3200 K, which is superheated and no melting point, and held there for 8 ps. Each liquid was relaxed as it stood, and also cooled from 2400 to 640 K at 55 K/ps and then relaxed.

To melt it, the crystal was expanded and heated in steps. The slowest element's mean square displacement in each step, as the median of the five, and then in each held liquid over its second half:
```
1200 K  0.58 Å²
1600 K  1.24 Å²
2000 K  1.66 Å²
2500 K  3.21 Å²
3200 K  12.39 Å²
in the liquids: 24.4 22.9 20.2 21.5 17.3 Å²
```

Energies in meV/atom at 0 K. Strongest Bragg peak (S1 has 1.00; above 0.5 not counted as a glass). Share of the nominal anions bonded to another one.
```
melt  quench   E - E(S1)  V/V(S1)  Bragg peak  paired anions
   1  at once     +301.4     1.07        0.10           0.37
   2  at once     +362.4     1.10        0.10           0.37
   3  at once     +265.0     1.00        0.13           0.33
   4  at once     +309.7     1.05        0.12           0.37
   5  at once     +364.9     1.05        0.16           0.41
   1  cooled      +166.7     1.16        0.18           0.07
   2  cooled      +178.3     1.08        0.13           0.20
   3  cooled      +205.2     1.12        0.11           0.19
   4  cooled      +171.8     1.07        0.12           0.20
   5  cooled      +196.7     1.02        0.13           0.23
at once: 5 glasses, lowest +265.0, mean +320.7, standard deviation 42.7
cooled: 5 glasses, lowest +166.7, mean +183.7, standard deviation 16.5
```

The samples are small and were cooled in picoseconds, so a real amorphous film would lie lower, and the limit is an upper bound. The standard deviation is between melts, and leaves out the error of the potential. Only lattices were compared, with nothing calculated of the interface or of reactions at it. Matches in large cells often arise by chance. The glasses have more bonds between anions than the crystal, so they aren't quite the same compound in another arrangement.

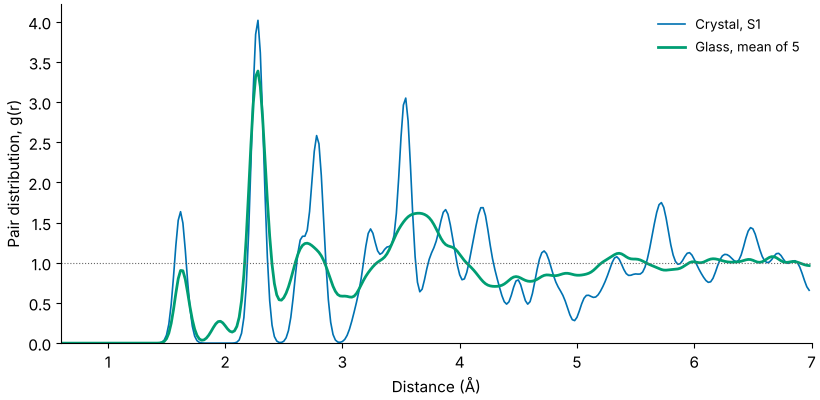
The pair distribution of all atoms in S1 and in the cooled glasses, broadened by 0.05 Å.

Each close polymorph's matches follow. Planes are indexed in the conventional cell on the first line, and a positive strain stretches the film.

```
S1: Cm, a b c 30.055 3.583 21.730, angles 90.0 91.4 90.0, from DFT
substrate  face        film plane  cells, film:substrate  area (Å²)  film's strains (%)
Al2O3      (1 1 -2 0)  (0 0 1)                       2:3      106.6  +1.72 -2.66
substrates that match: 1 of 29
```

```
S2: Cm, a b c 29.757 3.583 22.282, angles 90.0 90.5 90.0, from DFT
substrate  face        film plane  cells, film:substrate  area (Å²)  film's strains (%)
Al2O3      (1 1 -2 0)  (0 0 1)                       2:3      106.6  +2.72 -2.63
Pt         (1 1 1)     (0 0 1)                      2:16      106.9  +2.74 -2.37
substrates that match: 2 of 29
```

```
S3: Cm, a b c 30.077 3.583 26.200, angles 90.0 122.5 90.0, from DFT
substrate  face        film plane  cells, film:substrate  area (Å²)  film's strains (%)
Al2O3      (1 1 -2 0)  (0 0 1)                       2:3      106.6  +1.65 -2.65
substrates that match: 1 of 29
```

```
S4: Cm, a b c 29.581 3.582 15.275, angles 90.0 102.1 90.0, from DFT
substrate  face        film plane  cells, film:substrate  area (Å²)  film's strains (%)
Pt         (1 1 1)     (0 0 1)                      2:16      106.9  +2.76 -1.81
MgO        (1 1 0)     (1 0 0)                       2:9      111.5  +1.21 +0.70
substrates that match: 2 of 29
```

```
S5: Cm, a b c 31.677 3.581 21.224, angles 90.0 96.2 90.0, from DFT
substrates that match: 0 of 29
```

```
S6: Pm, a b c 14.875 3.584 22.134, angles 90.0 90.6 90.0, from DFT
substrate  face        film plane  cells, film:substrate  area (Å²)  film's strains (%)
InP        (1 1 1)     (0 0 1)                       2:7      105.0  +0.57 -2.06
substrates that match: 1 of 29
```

```
S7: Cm, a b c 29.318 3.586 15.805, angles 90.0 104.1 90.0, from DFT
substrate  face        film plane  cells, film:substrate  area (Å²)  film's strains (%)
Pt         (1 1 1)     (0 0 1)                      2:16      106.9  +2.73 -0.98
TiO2       (1 1 0)     (1 0 0)                       2:6      114.8  +2.13 -0.86
MgO        (1 1 0)     (1 0 0)                       2:9      111.5  +1.12 -2.67
substrates that match: 3 of 29
```

```
S8: Cm, a b c 29.530 3.585 31.778, angles 90.0 104.4 90.0, from DFT
substrate  face        film plane  cells, film:substrate  area (Å²)  film's strains (%)
Pt         (1 1 1)     (0 0 1)                      2:16      106.9  +2.71 -1.65
substrates that match: 1 of 29
```

Those substrates' conventional cells, in Å, as relaxed in r²SCAN+rVV10:
```
Al2O3    R-3c      4.750 4.750 12.962
Pt       Fm-3m     3.929 3.929 3.929
MgO      Fm-3m     4.187 4.187 4.187
InP      F-43m     5.887 5.887 5.887
TiO2     P4_2/mnm  4.583 4.583 2.951
```
